# Growing a film: the amorphous limit and substrates: Y3Ga5B8O24, polymorph F1

The nominal charges in Y3Ga5B8O24 are Y +3, Ga +3, B +3 and O -2.

Five copies of S1, of 120 atoms each, were melted in the learned potential at 3200 K, which is superheated and no melting point, and held there for 8 ps. Each liquid was relaxed as it stood, and also cooled from 2400 to 640 K at 55 K/ps and then relaxed.

To melt it, the crystal was expanded and heated in steps. The slowest element's mean square displacement in each step, as the median of the five, and then in each held liquid over its second half:
```
1200 K  0.54 Å²
1600 K  0.53 Å²
2000 K  0.81 Å²
2500 K  1.88 Å²
3200 K  4.84 Å²
in the liquids: 8.2 5.2 11.2 5.5 6.1 Å²
```

Energies in meV/atom at 0 K. Strongest Bragg peak (S1 has 0.90; above 0.5 not counted as a glass). Share of the nominal anions bonded to another one.
```
melt  quench   E - E(S1)  V/V(S1)  Bragg peak  paired anions
   1  at once     +174.7     1.19        0.13           0.00
   2  at once     +165.5     1.15        0.14           0.00
   3  at once     +185.7     1.18        0.11           0.00
   4  at once     +166.9     1.18        0.10           0.00
   5  at once     +170.2     1.22        0.11           0.00
   1  cooled      +126.9     1.24        0.11           0.00
   2  cooled      +126.3     1.33        0.12           0.00
   3  cooled      +105.0     1.17        0.10           0.00
   4  cooled      +110.7     1.16        0.10           0.00
   5  cooled      +119.3     1.24        0.12           0.00
at once: 5 glasses, lowest +165.5, mean +172.6, standard deviation 8.1
cooled: 5 glasses, lowest +105.0, mean +117.6, standard deviation 9.6
```

The samples are small and were cooled in picoseconds, so a real amorphous film would lie lower, and the limit is an upper bound. The standard deviation is between melts, and leaves out the error of the potential. Only lattices were compared, with nothing calculated of the interface or of reactions at it. Matches in large cells often arise by chance.

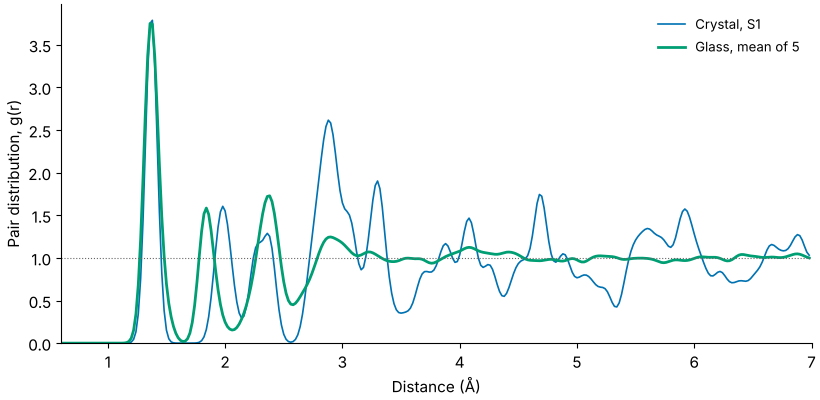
The pair distribution of all atoms in S1 and in the cooled glasses, broadened by 0.05 Å.

Each close polymorph's matches follow. Planes are indexed in the conventional cell on the first line, and a positive strain stretches the film.

```
F1: R-3, a b c 4.698 4.698 30.326, angles 90.0 90.0 120.0, from DFT, at this ordering's positions with shared sites taken as one
substrate  face        film plane  cells, film:substrate  area (Å²)  film's strains (%)
Al2O3      (0 0 0 1)   (0 0 1)                       1:1       19.5  +1.09 +1.09
CdTe       (1 1 1)     (0 0 1)                       1:1       18.4  -1.82 -1.82
Pt         (1 1 1)     (0 0 1)                       1:3       20.0  +2.42 +2.42
KBr        (0 0 1)     (1 0 4)                       2:5      106.8  +0.73 -1.61
SiC        (0 0 0 1)   (0 1 2)                      2:12       98.2  +1.74 -1.85
MgF2       (0 0 1)     (1 0 4)                       2:5      105.6  +0.13 -2.19
substrates that match: 10 of 29, the first 6 shown
```

```
F2: C2, a b c 11.518 9.563 7.478, angles 90.0 104.6 90.0, from DFT, at this ordering's positions with shared sites taken as one
substrate  face        film plane  cells, film:substrate  area (Å²)  film's strains (%)
Al2O3      (0 0 0 1)   (2 0 -1)                      1:4       78.1  +0.23 -0.67
SrTiO3     (1 1 1)     (2 0 -1)                      1:3       78.9  +0.72 -0.18
Pt         (1 1 1)     (2 0 -1)                     1:12       80.2  +1.54 +0.63
ZnO        (0 0 0 1)   (2 0 -1)                      1:9       81.4  +2.27 +1.35
AlN        (0 0 0 1)   (2 0 -1)                      1:9       75.0  -1.83 -2.71
KTaO3      (1 1 1)     (2 0 -1)                      1:3       82.4  +2.92 +1.99
substrates that match: 6 of 29
```

Those substrates' conventional cells, in Å, as relaxed in r²SCAN+rVV10:
```
Al2O3    R-3c      4.750 4.750 12.962
CdTe     F-43m     6.523 6.523 6.523
Pt       Fm-3m     3.929 3.929 3.929
KBr      Fm-3m     6.537 6.537 6.537
SiC      P6_3mc    3.074 3.074 10.063
MgF2     P4_2/mnm  4.595 4.595 3.030
SrTiO3   Pm-3m     3.897 3.897 3.897
ZnO      P6_3mc    3.231 3.231 5.201
AlN      P6_3mc    3.101 3.101 4.969
KTaO3    Pm-3m     3.982 3.982 3.982
```
